# Inelastic neutron scattering: Eu3Nb4CrO16, polymorph S1

The nominal charges in Eu3Nb4CrO16 are Eu +3, Nb +5, Cr +3 and O -2.

The phonons here are calculated in the learned interatomic potential that was used for the structure search.

A neutron that creates a phonon loses that phonon's energy, so the scattering at each momentum transfer Q maps the spectrum. For one mode of angular frequency ω and eigenvector e, the strength is |Σ b·exp(−Q·U·Q/2)·(Q·e)/√m|²·(n + 1)·ħ/(2ω). Σ runs over the primitive cell's N atoms, b is the natural element's coherent scattering length in pymatgen's table, U the atom's mean square displacement, m its mass and n the mode's occupation. The dynamical matrix is taken at Q with the atoms' positions in its phases, so e already holds the phase factor through which the atoms interfere. S(Q, E) is the sum of the strengths in an energy bin, averaged over the directions of Q, and divided by N and by the bin's width. Modes under 0.1 THz are left out.

## Polymorph S1

The phonons are the learned potential's, from a supercell of 3408 atoms. In each of 40 shells of Q, 0.25 1/Å thick, 100 vectors were drawn at random. The table gives S(Q, E) in thousandths of fm² per meV and atom, averaged over ranges of Q in 1/Å. Empty rows are skipped. Below the optical modes the scattering comes from few of the vectors, and is the least sure. Warming fills the low modes, but its thermal factor also weakens every one-phonon line, so the warm spectrum can lie under the cold one at high energies.

| Energy (meV) | 20 K, Q 0 to 2 | 20 K, Q 2 to 4 | 20 K, Q 4 to 6 | 20 K, Q 6 to 8 | 20 K, Q 8 to 10 | 300 K, Q 2 to 10 |
| --- | --- | --- | --- | --- | --- | --- |
| 0.0 to 2.6 | 0.0 | 0.3 | 0.9 | 0.8 | 3.7 | 11.9 |
| 2.6 to 5.2 | 0.1 | 4.5 | 4.1 | 9.7 | 22.5 | 55.3 |
| 5.2 to 7.8 | 0.3 | 6.7 | 9.5 | 17.8 | 30.1 | 60.6 |
| 7.8 to 10.3 | 0.3 | 7.4 | 18.8 | 33.0 | 53.2 | 80.5 |
| 10.3 to 12.9 | 0.8 | 13.0 | 26.8 | 57.2 | 85.1 | 107.3 |
| 12.9 to 15.5 | 0.9 | 14.7 | 37.4 | 63.7 | 102.2 | 110.5 |
| 15.5 to 18.1 | 1.1 | 11.6 | 30.0 | 60.7 | 94.1 | 88.2 |
| 18.1 to 20.7 | 1.1 | 10.8 | 26.9 | 59.2 | 78.9 | 71.2 |
| 20.7 to 23.3 | 0.9 | 10.6 | 27.8 | 54.2 | 77.3 | 62.8 |
| 23.3 to 25.9 | 1.4 | 14.1 | 40.5 | 77.2 | 110.3 | 83.1 |
| 25.9 to 28.4 | 1.3 | 12.3 | 37.7 | 65.8 | 87.3 | 66.1 |
| 28.4 to 31.0 | 0.8 | 9.9 | 27.3 | 47.4 | 68.1 | 46.7 |
| 31.0 to 33.6 | 1.5 | 17.4 | 46.0 | 86.0 | 123.3 | 80.3 |
| 33.6 to 36.2 | 1.3 | 14.3 | 37.6 | 69.7 | 103.2 | 64.0 |
| 36.2 to 38.8 | 1.5 | 14.3 | 41.0 | 72.8 | 108.3 | 65.3 |
| 38.8 to 41.4 | 1.3 | 11.9 | 30.1 | 52.7 | 80.0 | 47.1 |
| 41.4 to 44.0 | 1.2 | 11.0 | 26.5 | 46.4 | 72.4 | 41.1 |
| 44.0 to 46.5 | 1.0 | 9.0 | 22.9 | 42.0 | 58.0 | 34.2 |
| 46.5 to 49.1 | 1.0 | 8.5 | 21.8 | 40.7 | 59.8 | 33.2 |
| 49.1 to 51.7 | 1.1 | 8.0 | 21.8 | 36.6 | 53.4 | 30.0 |
| 51.7 to 54.3 | 1.3 | 9.0 | 20.7 | 38.4 | 60.4 | 31.8 |
| 54.3 to 56.9 | 1.3 | 7.9 | 18.5 | 32.9 | 56.3 | 28.1 |
| 56.9 to 59.5 | 1.5 | 8.0 | 19.2 | 37.8 | 54.9 | 29.0 |
| 59.5 to 62.1 | 1.4 | 7.3 | 17.4 | 34.0 | 51.7 | 26.4 |
| 62.1 to 64.6 | 1.6 | 7.6 | 19.2 | 34.9 | 53.7 | 27.5 |
| 64.6 to 67.2 | 0.3 | 1.8 | 5.2 | 8.3 | 13.0 | 6.7 |
| 67.2 to 69.8 | 0.3 | 1.9 | 5.7 | 9.2 | 14.6 | 7.4 |
| 69.8 to 72.4 | 0.4 | 2.7 | 7.4 | 14.3 | 20.4 | 10.5 |
| 72.4 to 75.0 | 0.4 | 2.4 | 6.6 | 11.5 | 17.4 | 8.9 |
| 75.0 to 77.6 | 0.6 | 4.1 | 11.0 | 20.3 | 29.2 | 15.0 |
| 77.6 to 80.2 | 1.2 | 6.9 | 19.1 | 33.6 | 50.6 | 25.3 |
| 80.2 to 82.7 | 0.5 | 2.7 | 7.1 | 13.5 | 22.8 | 10.5 |
| 82.7 to 85.3 | 0.4 | 1.6 | 4.4 | 7.0 | 11.7 | 5.6 |
| 85.3 to 87.9 | 0.4 | 1.5 | 4.5 | 8.7 | 13.6 | 6.4 |
| 87.9 to 90.5 | 0.3 | 1.3 | 3.8 | 7.4 | 10.9 | 5.3 |
| 90.5 to 93.1 | 0.2 | 1.0 | 2.5 | 4.7 | 6.3 | 3.3 |
| 93.1 to 95.7 | 0.2 | 0.8 | 1.9 | 3.1 | 5.4 | 2.5 |
| 95.7 to 98.3 | 0.4 | 1.7 | 4.0 | 6.9 | 12.8 | 5.7 |
| 98.3 to 100.8 | 1.4 | 4.9 | 13.1 | 22.8 | 36.5 | 17.1 |
| 100.8 to 103.4 | 0.6 | 2.6 | 6.2 | 10.9 | 18.4 | 8.4 |
| 103.4 to 106.0 | 0.0 | 0.1 | 0.1 | 0.4 | 0.7 | 0.3 |

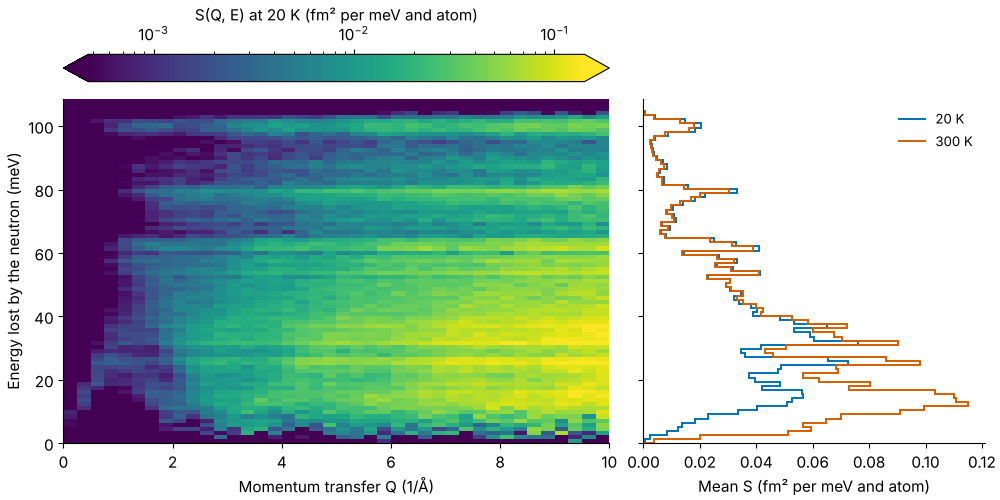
The coherent one-phonon scattering by a powder of S1 at 20 K (left, on a logarithmic scale), and its mean over Q from 2 to 10 1/Å at two temperatures (right). The speckle comes from sampling 100 vectors in each shell of Q.

These are the peaks of the mean spectrum at 20 K. A peak is a bin, 1.29 meV wide, that stands over three combined standard errors above the dip between it and any higher one. The search starts after the first bin that lies wholly above 0.1 THz, and at most the ten highest are listed.

| Energy (meV) | THz | S (fm² per meV and atom) | Standard error of S over ten batches of directions |
| --- | --- | --- | --- |
| 14.9 | 3.59 | 0.0565 | ±0.0011 |
| 18.7 | 4.53 | 0.0483 | ±0.0011 |
| 25.2 | 6.10 | 0.0723 | ±0.0017 |
| 31.7 | 7.66 | 0.0759 | ±0.0014 |
| 36.8 | 8.91 | 0.0650 | ±0.0013 |
| 53.7 | 12.97 | 0.0414 | ±0.0006 |
| 57.5 | 13.91 | 0.0331 | ±0.0008 |
| 61.4 | 14.85 | 0.0408 | ±0.0006 |
| 79.5 | 19.23 | 0.0333 | ±0.0007 |
| 100.2 | 24.23 | 0.0204 | ±0.0006 |

## Limits

The bars cover the sampling alone. Incoherent scattering, absorption, scattering by several phonons and the modes' widths are left out, as is which Q and E an instrument can reach. No separate long-range electric term is added to the phonons, so the splitting of longitudinal from transverse optical modes is missing at Γ and rough near it. Neutrons are strongly absorbed by natural Eu, and that absorption is left out. The potential has no spins, and magnetic scattering is left out. The scattering length of Eu is complex and depends on energy, and one real number is used for it.
